# Field gradients at the nuclei: RbXeF3, polymorph S2

The nominal charges in RbXeF3 are Rb +1, Xe +2 and F -1.

A nucleus with a spin above 1/2 isn't spherical, so its energy depends on its direction in the gradient of the electric field at its site. That gradient is a traceless tensor, zero at a cubic site, and comes mostly from the atom's own p and d electrons close to the nucleus. It is therefore a sensitive mark of how a site is bonded. Its principal values are ordered so that |Vxx| ≤ |Vyy| ≤ |Vzz|, and it is described by Vzz and the asymmetry η = |Vxx − Vyy|/|Vzz|. The sign of Vzz means little where η is near 1.

VASP finds the tensor from the all-electron density that the PAW method rebuilds inside each atom. The structures are held as they were relaxed in r²SCAN+rVV10, and the dispersion term, which hardly touches the density, is left out here. Each run is made in r²SCAN and again in LAK, a meta-GGA of another design, and the difference is the error bar. Each functional has its own zero of total energy, so the two energies can't be compared. The bar shows how far a value hangs on the functional, and leaves out the error of the structure, vibrations and spin–orbit coupling. Like atoms' values are averaged. A gradient under 0.005×10²¹ V/m² is within the numerical noise, and gets no η or coupling.

The coupling C_Q = eQVzz/h sets the levels of H = h C_Q [3Iz² − I(I + 1) + η(Ix² − Iy²)]/(4I(2I − 1)), whose transitions in no magnetic field are the lines of quadrupole resonance. Nuclear constants, which are inputs: ⁸⁷Rb, spin 3/2, Q = 133.5 mb; ¹³¹Xe, spin 3/2, Q = -114 mb. The usual NMR nuclei of F have no quadrupole moment, so their gradients split no NMR line.

Polymorph S2 has the space group Pmmn and 20 atoms in its cell.

For reference, XeF2 and RbF are relaxed in the same way and put through the same calculation. They made up the lowest mixture of competing phases at 0 K in the learned potential of the structure search. DFT may favour another mixture, so a sample that split could hold other phases, with other spectra.

## RbXeF3, polymorph S2

Within 0.02 Å its space group is Pmmn, and its cell of 20 atoms has these vectors in Å, which fix x, y and z: a₁ = (3.9044, 0.0000, 0.0000); a₂ = (0.0000, 6.8792, 0.0000); a₃ = (0.0000, 0.0000, 15.3377). Each atom's number in VASP's tables for this cell (a supercell has its own), its site and its fractional coordinates are:

```
  1 F1    0.00000 0.70692 0.42927
  2 F2    0.50000 0.79408 0.28750
  3 F3    0.00000 0.74889 0.89535
  4 F2    0.00000 0.70592 0.71250
  5 F2    0.00000 0.29408 0.71250
  6 F3    0.00000 0.25111 0.89535
  7 F1    0.00000 0.29308 0.42927
  8 F2    0.50000 0.20592 0.28750
  9 F1    0.50000 0.79308 0.57073
 10 F3    0.50000 0.75111 0.10465
 11 F3    0.50000 0.24889 0.10465
 12 F1    0.50000 0.20692 0.57073
 13 Rb1   0.50000 0.50000 0.83130
 14 Rb2   0.50000 0.00000 0.95769
 15 Rb2   0.00000 0.50000 0.04231
 16 Rb1   0.00000 0.00000 0.16870
 17 Xe1   0.00000 0.00000 0.43040
 18 Xe2   0.50000 0.50000 0.27929
 19 Xe2   0.00000 0.00000 0.72071
 20 Xe1   0.50000 0.50000 0.56960
```

| Site | Atoms in the cell | Neighbours (within 1.2 times either atom's nearest, as they are or scaled by covalent radii, with no atom but hydrogen between; a cation among anions lists only those) |
| --- | --- | --- |
| F1 | 4 | 1 Xe at 2.02 Å |
| F2 | 4 | 1 Xe at 2.03 Å; 1 F at 2.82 Å; 2 Rb at 3.02 Å |
| F3 | 4 | 5 Rb at 2.78–2.83 Å; 1 F at 2.82 Å; 1 Xe at 3.19 Å |
| Rb1 | 2 | 8 F at 2.78–3.02 Å |
| Rb2 | 2 | 6 F at 2.78–2.83 Å |
| Xe1 | 2 | 2 F at 2.02 Å |
| Xe2 | 2 | 2 F at 2.03 Å; 2 F at 3.19 Å |

The main run is in r²SCAN, on a 6×4×2 mesh of k-points. Its settings, its last cycles and its gradients are:

```
ENCUT = 600
LASPH = True
EDIFF = 4e-06
ISMEAR = 0
SIGMA = 0.03
METAGGA = R2SCAN
LEFG = True

       N       E                     dE             d eps       ncg     rms          rms(c)
DAV:  12    -0.226591943007E+03    0.34816E-04   -0.10797E-04  6912   0.109E-01    0.978E-02
DAV:  13    -0.226591941659E+03    0.13482E-05   -0.91182E-05  7424   0.728E-02    0.109E-01
DAV:  14    -0.226591945179E+03   -0.35202E-05   -0.10869E-05  4064   0.218E-02
   1 F= -.22659195E+03 E0= -.22659195E+03  d E =-.375802E-25

Electric field gradients (V/A^2)
---------------------------------------------------------------------
 ion       V_xx      V_yy      V_zz      V_xy      V_xz      V_yz
---------------------------------------------------------------------
   1    -119.249   237.367  -118.117     0.000    -0.000     4.267
   2    -107.330   233.938  -126.608    -0.000     0.000    30.018
   3      -0.049    -6.210     6.260     0.000    -0.000   -11.548
   4    -107.330   233.938  -126.608     0.000     0.000    30.018
   5    -107.330   233.938  -126.608     0.000    -0.000   -30.018
   6      -0.049    -6.210     6.260     0.000    -0.000    11.548
   7    -119.249   237.367  -118.117    -0.000    -0.000    -4.267
   8    -107.330   233.938  -126.608    -0.000    -0.000   -30.018
   9    -119.249   237.367  -118.117    -0.000    -0.000     4.267
  10      -0.049    -6.210     6.260    -0.000    -0.000   -11.548
  11      -0.049    -6.210     6.260     0.000    -0.000    11.548
  12    -119.249   237.367  -118.117     0.000     0.000    -4.267
  13     -70.941    -6.664    77.605    -0.000     0.000     0.000
  14      -0.768   -36.891    37.659     0.000    -0.000    -0.000
  15      -0.768   -36.891    37.659    -0.000    -0.000     0.000
  16     -70.941    -6.664    77.605    -0.000     0.000    -0.000
  17   -1171.607  2349.983 -1178.376     0.000    -0.000     0.000
  18   -1079.541  2320.454 -1240.913    -0.000     0.000     0.000
  19   -1079.541  2320.454 -1240.913     0.000     0.000     0.000
  20   -1171.607  2349.983 -1178.376    -0.000    -0.000     0.000
```

For an error bar it is repeated in LAK, on a 6×4×2 mesh of k-points. Its settings, its last cycles and its gradients are:

```
ENCUT = 600
LASPH = True
EDIFF = 4e-06
ISMEAR = 0
SIGMA = 0.03
METAGGA = LAK
LEFG = True

       N       E                     dE             d eps       ncg     rms          rms(c)
DAV:  15     0.167269579730E+03    0.60836E-05   -0.16093E-05  4352   0.576E-02    0.535E-02
DAV:  16     0.167269580190E+03    0.46003E-06   -0.65336E-05  6744   0.580E-02    0.358E-02
DAV:  17     0.167269579870E+03   -0.32002E-06   -0.11501E-05  3920   0.185E-02
   1 F= 0.16726958E+03 E0= 0.16726958E+03  d E =-.185197E-24

Electric field gradients (V/A^2)
---------------------------------------------------------------------
 ion       V_xx      V_yy      V_zz      V_xy      V_xz      V_yz
---------------------------------------------------------------------
   1    -116.068   231.310  -115.242    -0.000     0.000     4.327
   2    -104.199   228.742  -124.542     0.000    -0.000    29.530
   3       1.201    -7.233     6.032     0.000     0.000   -10.980
   4    -104.199   228.742  -124.542    -0.000     0.000    29.530
   5    -104.199   228.742  -124.542     0.000    -0.000   -29.530
   6       1.201    -7.233     6.032    -0.000    -0.000    10.980
   7    -116.068   231.310  -115.242     0.000    -0.000    -4.327
   8    -104.199   228.742  -124.542    -0.000    -0.000   -29.530
   9    -116.068   231.310  -115.242    -0.000    -0.000     4.327
  10       1.201    -7.233     6.032    -0.000    -0.000   -10.980
  11       1.201    -7.233     6.032     0.000     0.000    10.980
  12    -116.068   231.310  -115.242     0.000    -0.000    -4.327
  13     -74.723    -6.071    80.794    -0.000     0.000     0.000
  14      -0.538   -38.600    39.138     0.000    -0.000    -0.000
  15      -0.538   -38.600    39.138     0.000     0.000    -0.000
  16     -74.723    -6.071    80.794    -0.000    -0.000    -0.000
  17   -1163.447  2324.238 -1160.791    -0.000     0.000    -0.000
  18   -1069.090  2297.995 -1228.905    -0.000     0.000     0.000
  19   -1069.090  2297.995 -1228.905    -0.000    -0.000    -0.000
  20   -1163.447  2324.238 -1160.791    -0.000    -0.000     0.000
```

At Xe1, atom 17 of the table, the tensor's principal values are -1171.61, -1178.38 and 2349.98 V/Å². As 1 V/Å² is 10²⁰ V/m², Vzz = 234.998×10²¹ V/m², and η = |-117.161 − (-117.838)|/234.998 = 0.00. Its coupling is C_Q = eQVzz/h = 0.02418 × (-114) × (234.998) = -647.775 MHz.

| Site | Atoms | Vzz (10²¹ V/m²) | η |
| --- | --- | --- | --- |
| F1 | 4 | +23.742 ± 0.605 | 0.00 ± <0.01 |
| F2 | 4 | +23.642 ± 0.523 | 0.09 ± 0.01 |
| F3 | 4 | +1.315 ± 0.028 | 0.99 ± 0.17 |
| Rb1 | 2 | +7.761 ± 0.319 | 0.83 ± 0.02 |
| Rb2 | 2 | +3.766 ± 0.148 | 0.96 ± 0.01 |
| Xe1 | 2 | +234.998 ± 2.575 | 0.00 ± <0.01 |
| Xe2 | 2 | +232.045 ± 2.246 | 0.07 ± <0.01 |

| Site | Nucleus | C_Q (MHz) | Lines with no applied or hyperfine field (MHz) |
| --- | --- | --- | --- |
| Rb1 | ⁸⁷Rb | +25.05 ± 1.03 | 13.88 |
| Rb2 | ⁸⁷Rb | +12.16 ± 0.48 | 6.95 |
| Xe1 | ¹³¹Xe | -647.8 ± 7.1 | 323.9 |
| Xe2 | ¹³¹Xe | -639.6 ± 6.2 | 320.1 |

## XeF2, a competing phase

Within 0.02 Å its space group is I4/mmm, and its cell of 3 atoms has these vectors in Å, which fix x, y and z: a₁ = (-4.1541, 0.0000, 0.0000); a₂ = (0.0000, 4.1541, 0.0000); a₃ = (2.0770, -2.0770, -3.5135). Each atom's number in VASP's tables for this cell (a supercell has its own), its site and its fractional coordinates are:

```
  1 F1    0.28716 0.28716 0.57432
  2 F1    0.71284 0.71284 0.42568
  3 Xe1   0.00000 0.00000 0.00000
```

| Site | Atoms in the cell | Neighbours (within 1.2 times either atom's nearest, as they are or scaled by covalent radii, with no atom but hydrogen between; a cation among anions lists only those) |
| --- | --- | --- |
| F1 | 2 | 1 Xe at 2.02 Å |
| Xe1 | 1 | 2 F at 2.02 Å |

The main run is in r²SCAN, on a 7×7×7 mesh of k-points. Its settings, its last cycles and its gradients are:

```
ENCUT = 600
LASPH = True
EDIFF = 6e-07
ISMEAR = 0
SIGMA = 0.03
METAGGA = R2SCAN
LEFG = True

       N       E                     dE             d eps       ncg     rms          rms(c)
DAV:   5    -0.318028102739E+02    0.51412E-04   -0.29180E-04  2560   0.362E-01    0.143E-02
DAV:   6    -0.318028087782E+02    0.14957E-05   -0.23459E-05  2452   0.921E-02    0.389E-03
DAV:   7    -0.318028090991E+02   -0.32091E-06   -0.14246E-06  2000   0.159E-02
   1 F= -.31802809E+02 E0= -.31802809E+02  d E =-.434311E-15

Electric field gradients (V/A^2)
---------------------------------------------------------------------
 ion       V_xx      V_yy      V_zz      V_xy      V_xz      V_yz
---------------------------------------------------------------------
   1    -119.446  -119.446   238.892    -0.003    -0.006     0.006
   2    -119.446  -119.446   238.892    -0.003    -0.006     0.006
   3   -1175.315 -1175.315  2350.631    -0.000     0.000    -0.000
```

For an error bar it is repeated in LAK, on a 7×7×7 mesh of k-points. Its settings, its last cycles and its gradients are:

```
ENCUT = 600
LASPH = True
EDIFF = 6e-07
ISMEAR = 0
SIGMA = 0.03
METAGGA = LAK
LEFG = True

       N       E                     dE             d eps       ncg     rms          rms(c)
DAV:   7     0.314220282631E+02    0.18728E-05   -0.66681E-06  2088   0.483E-02    0.724E-03
DAV:   8     0.314220304870E+02    0.22239E-05   -0.60509E-06  2268   0.390E-02    0.238E-03
DAV:   9     0.314220307090E+02    0.22197E-06   -0.27986E-07  1180   0.538E-03
   1 F= 0.31422031E+02 E0= 0.31422031E+02  d E =-.616048E-12

Electric field gradients (V/A^2)
---------------------------------------------------------------------
 ion       V_xx      V_yy      V_zz      V_xy      V_xz      V_yz
---------------------------------------------------------------------
   1    -116.366  -116.366   232.732    -0.003    -0.004     0.004
   2    -116.366  -116.366   232.732    -0.003    -0.004     0.004
   3   -1161.262 -1161.262  2322.525    -0.000     0.000    -0.000
```

At Xe1, atom 3 of the table, the tensor's principal values are -1175.32, -1175.32 and 2350.63 V/Å². As 1 V/Å² is 10²⁰ V/m², Vzz = 235.063×10²¹ V/m², and η = |-117.532 − (-117.532)|/235.063 = 0.00. Its coupling is C_Q = eQVzz/h = 0.02418 × (-114) × (235.063) = -647.953 MHz.

| Site | Atoms | Vzz (10²¹ V/m²) | η |
| --- | --- | --- | --- |
| F1 | 2 | +23.889 ± 0.616 | 0.00 ± <0.01 |
| Xe1 | 1 | +235.063 ± 2.811 | 0.00 ± <0.01 |

| Site | Nucleus | C_Q (MHz) | Lines with no applied or hyperfine field (MHz) |
| --- | --- | --- | --- |
| Xe1 | ¹³¹Xe | -648.0 ± 7.7 | 324.0 |

## RbF, a competing phase

Within 0.02 Å its space group is Fm-3m, and its cell of 2 atoms has these vectors in Å, which fix x, y and z: a₁ = (0.0000, 2.7977, 2.7977); a₂ = (2.7977, 0.0000, 2.7977); a₃ = (2.7977, 2.7977, 0.0000). Each atom's number in VASP's tables for this cell (a supercell has its own), its site and its fractional coordinates are:

```
  1 F1    0.50000 0.50000 0.50000
  2 Rb1   0.00000 0.00000 0.00000
```

| Site | Atoms in the cell | Neighbours (within 1.2 times either atom's nearest, as they are or scaled by covalent radii, with no atom but hydrogen between; a cation among anions lists only those) |
| --- | --- | --- |
| F1 | 1 | 6 Rb at 2.80 Å |
| Rb1 | 1 | 6 F at 2.80 Å |

The main run is in r²SCAN, on a 7×7×7 mesh of k-points. Its settings, its last cycles and its gradients are:

```
ENCUT = 600
LASPH = True
EDIFF = 4e-07
ISMEAR = 0
SIGMA = 0.03
METAGGA = R2SCAN
LEFG = True

       N       E                     dE             d eps       ncg     rms          rms(c)
DAV:   7    -0.250095510688E+02   -0.60975E-06   -0.28220E-06   768   0.132E-02    0.725E-02
DAV:   8    -0.250095506347E+02    0.43409E-06   -0.48470E-07  1056   0.586E-03    0.188E-02
DAV:   9    -0.250095506073E+02    0.27448E-07   -0.65272E-08   544   0.204E-03
   1 F= -.25009551E+02 E0= -.25009551E+02  d E =-.118480E-27

Electric field gradients (V/A^2)
---------------------------------------------------------------------
 ion       V_xx      V_yy      V_zz      V_xy      V_xz      V_yz
---------------------------------------------------------------------
   1       0.000     0.000    -0.000     0.015     0.015     0.015
   2       0.000     0.000    -0.000    -0.000    -0.000    -0.000
```

For an error bar it is repeated in LAK, on a 7×7×7 mesh of k-points. Its settings, its last cycles and its gradients are:

```
ENCUT = 600
LASPH = True
EDIFF = 4e-07
ISMEAR = 0
SIGMA = 0.03
METAGGA = LAK
LEFG = True

       N       E                     dE             d eps       ncg     rms          rms(c)
DAV:  15     0.102298340066E+02    0.92223E-05   -0.22484E-05   960   0.319E-02    0.632E-02
DAV:  16     0.102298355777E+02    0.15710E-05   -0.18627E-06  1008   0.114E-02    0.128E-02
DAV:  17     0.102298359404E+02    0.36277E-06   -0.13413E-07   720   0.320E-03
   1 F= 0.10229836E+02 E0= 0.10229836E+02  d E =-.512679E-12

Electric field gradients (V/A^2)
---------------------------------------------------------------------
 ion       V_xx      V_yy      V_zz      V_xy      V_xz      V_yz
---------------------------------------------------------------------
   1       0.000     0.000    -0.000     0.012     0.012     0.012
   2       0.000     0.000    -0.000     0.000     0.000     0.000
```

Every gradient is under 0.005×10²¹ V/m², which is the numerical noise.

| Site | Atoms | Vzz (10²¹ V/m²) | η |
| --- | --- | --- | --- |
| F1 | 1 | +0.003 ± 0.001 | none |
| Rb1 | 1 | +0.000 ± <0.001 | none |

## Pictures

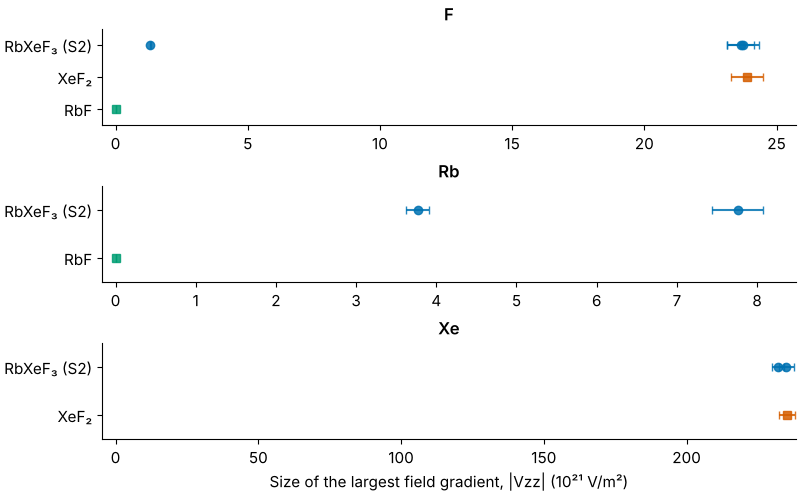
The size of the largest principal field gradient, |Vzz|, at each site of RbXeF3 (S2), as circles, and of its competing phases, as squares, in VASP's r²SCAN. A bar is the change to LAK. Each element has its own scale.

## Wall times

Each is the whole time from the start to the converged result. Like runs can differ several times over from one machine to another.

```
VASP, r²SCAN, field gradients, RbXeF3 (S2), 20 atoms, 600 eV, 6×4×2 k-points: 7.1 min on 16 virtual CPU cores (AMD EPYC)
VASP, LAK, field gradients, RbXeF3 (S2), 20 atoms, 600 eV, 6×4×2 k-points: 8.6 min on 16 virtual CPU cores (AMD EPYC)
VASP, r²SCAN, field gradients, XeF2, 3 atoms, 600 eV, 7×7×7 k-points: 0.40 min on 16 virtual CPU cores (Intel(R) Xeon(R) Processor @ 2.80GHz)
VASP, LAK, field gradients, XeF2, 3 atoms, 600 eV, 7×7×7 k-points: 0.50 min on 16 virtual CPU cores (Intel(R) Xeon(R) Processor @ 2.80GHz)
VASP, r²SCAN, field gradients, RbF, 2 atoms, 600 eV, 7×7×7 k-points: 0.52 min on 16 virtual CPU cores (Intel(R) Xeon(R) Processor @ 2.80GHz)
VASP, LAK, field gradients, RbF, 2 atoms, 600 eV, 7×7×7 k-points: 0.62 min on 16 virtual CPU cores (AMD EPYC)
```

Further known sources of error: the PAW files or their frozen cores.
